# Inelastic neutron scattering: Cs5K5Rb6Tl5Au6Cl18F9, polymorph S9

The nominal charges in Cs5K5Rb6Tl5Au6Cl18F9 are Cs +1, K +1, Rb +1, Tl +1, Au +1, Cl -1 and F -1.

The phonons here are calculated in the learned interatomic potential that was used for the structure search.

A neutron that creates a phonon loses that phonon's energy, so the scattering at each momentum transfer Q maps the spectrum. For one mode of angular frequency ω and eigenvector e, the strength is |Σ b·exp(−Q·U·Q/2)·(Q·e)/√m|²·(n + 1)·ħ/(2ω). Σ runs over the primitive cell's N atoms, b is the natural element's coherent scattering length in pymatgen's table, U the atom's mean square displacement, m its mass and n the mode's occupation. The dynamical matrix is taken at Q with the atoms' positions in its phases, so e already holds the phase factor through which the atoms interfere. S(Q, E) is the sum of the strengths in an energy bin, averaged over the directions of Q, and divided by N and by the bin's width. Modes under 0.1 THz are left out.

## Polymorph S9

The phonons are the learned potential's, from a supercell of 1620 atoms. In each of 40 shells of Q, 0.25 1/Å thick, 100 vectors were drawn at random. The table gives S(Q, E) in thousandths of fm² per meV and atom, averaged over ranges of Q in 1/Å. Empty rows are skipped. Below the optical modes the scattering comes from few of the vectors, and is the least sure. Warming fills the low modes, but its thermal factor also weakens every one-phonon line, so the warm spectrum can lie under the cold one at high energies.

| Energy (meV) | 20 K, Q 0 to 2 | 20 K, Q 2 to 4 | 20 K, Q 4 to 6 | 20 K, Q 6 to 8 | 20 K, Q 8 to 10 | 300 K, Q 2 to 10 |
| --- | --- | --- | --- | --- | --- | --- |
| 0.0 to 1.2 | 12.2 | 71.2 | 185.7 | 389.2 | 433.4 | 614.3 |
| 1.2 to 2.3 | 27.8 | 314.6 | 688.3 | 1174.1 | 1609.1 | 1524.7 |
| 2.3 to 3.5 | 24.9 | 270.1 | 620.0 | 1088.8 | 1567.6 | 1151.7 |
| 3.5 to 4.7 | 23.8 | 232.5 | 547.8 | 924.0 | 1340.5 | 877.6 |
| 4.7 to 5.8 | 18.2 | 154.9 | 374.9 | 632.9 | 898.2 | 506.8 |
| 5.8 to 7.0 | 11.8 | 97.0 | 243.0 | 409.9 | 580.8 | 282.3 |
| 7.0 to 8.2 | 11.2 | 88.9 | 220.5 | 373.7 | 522.0 | 222.9 |
| 8.2 to 9.3 | 10.1 | 83.5 | 194.6 | 323.5 | 447.1 | 171.3 |
| 9.3 to 10.5 | 13.8 | 100.8 | 240.6 | 393.2 | 539.4 | 176.8 |
| 10.5 to 11.6 | 13.6 | 90.8 | 230.3 | 369.2 | 503.1 | 152.7 |
| 11.6 to 12.8 | 11.2 | 80.1 | 191.6 | 316.7 | 437.2 | 124.0 |
| 12.8 to 14.0 | 9.7 | 67.1 | 165.8 | 277.5 | 376.9 | 103.6 |
| 14.0 to 15.1 | 13.5 | 91.9 | 227.7 | 380.4 | 504.2 | 134.6 |
| 15.1 to 16.3 | 12.4 | 80.6 | 202.1 | 328.4 | 446.9 | 115.5 |
| 16.3 to 17.5 | 13.7 | 96.1 | 229.6 | 377.5 | 511.5 | 122.4 |
| 17.5 to 18.6 | 8.2 | 50.7 | 121.9 | 210.4 | 278.9 | 70.8 |
| 18.6 to 19.8 | 6.6 | 37.7 | 95.4 | 162.4 | 214.5 | 55.9 |
| 19.8 to 21.0 | 5.1 | 30.5 | 75.3 | 123.0 | 171.3 | 38.1 |
| 21.0 to 22.1 | 3.6 | 19.4 | 47.8 | 81.4 | 104.4 | 25.4 |
| 22.1 to 23.3 | 3.0 | 16.0 | 39.4 | 69.0 | 93.2 | 21.1 |
| 23.3 to 24.5 | 1.1 | 6.2 | 14.4 | 25.5 | 32.2 | 7.2 |
| 24.5 to 25.6 | 1.9 | 10.2 | 24.5 | 40.7 | 54.6 | 10.4 |
| 25.6 to 26.8 | 2.7 | 14.8 | 36.6 | 61.4 | 80.2 | 17.5 |
| 26.8 to 28.0 | 1.0 | 5.5 | 13.9 | 25.9 | 31.1 | 6.5 |
| 28.0 to 29.1 | 1.0 | 5.0 | 12.8 | 20.2 | 29.1 | 5.4 |
| 29.1 to 30.3 | 1.6 | 9.6 | 24.5 | 41.2 | 56.2 | 11.7 |
| 30.3 to 31.4 | 0.8 | 4.3 | 11.0 | 19.1 | 25.3 | 5.5 |
| 31.4 to 32.6 | 1.0 | 5.6 | 13.2 | 21.2 | 30.1 | 6.9 |
| 32.6 to 33.8 | 1.3 | 7.1 | 16.0 | 28.3 | 43.6 | 8.7 |
| 33.8 to 34.9 | 1.0 | 5.3 | 14.2 | 24.0 | 31.9 | 6.4 |
| 34.9 to 36.1 | 0.6 | 3.9 | 10.2 | 16.6 | 23.1 | 4.8 |
| 36.1 to 37.3 | 0.9 | 4.0 | 10.8 | 18.8 | 23.7 | 4.6 |
| 38.4 to 39.6 | 2.6 | 18.1 | 40.6 | 72.2 | 95.3 | 11.6 |
| 39.6 to 40.8 | 1.6 | 12.0 | 28.0 | 48.5 | 66.5 | 8.6 |
| 40.8 to 41.9 | 1.7 | 11.5 | 28.5 | 49.7 | 64.7 | 6.5 |
| 41.9 to 43.1 | 2.7 | 11.8 | 36.7 | 61.9 | 81.4 | 9.3 |
| 43.1 to 44.3 | 1.7 | 7.8 | 22.6 | 39.4 | 47.6 | 5.4 |
| 44.3 to 45.4 | 0.9 | 3.8 | 11.5 | 18.9 | 23.7 | 2.8 |

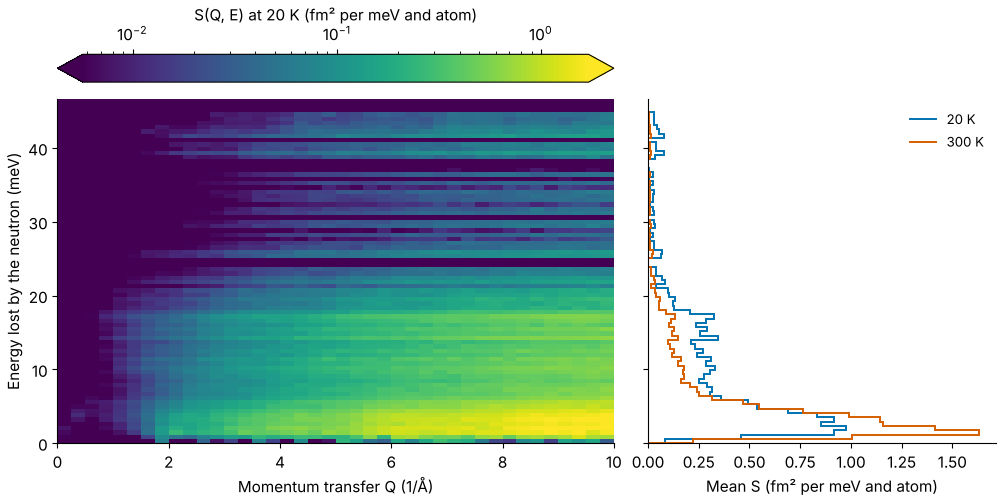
The coherent one-phonon scattering by a powder of S9 at 20 K (left, on a logarithmic scale), and its mean over Q from 2 to 10 1/Å at two temperatures (right). The speckle comes from sampling 100 vectors in each shell of Q.

These are the peaks of the mean spectrum at 20 K. A peak is a bin, 0.58 meV wide, that stands over three combined standard errors above the dip between it and any higher one. The search starts after the first bin that lies wholly above 0.1 THz, and at most the ten highest are listed.

| Energy (meV) | THz | S (fm² per meV and atom) | Standard error of S over ten batches of directions |
| --- | --- | --- | --- |
| 2.0 | 0.49 | 0.9748 | ±0.0114 |
| 3.2 | 0.77 | 0.9185 | ±0.0111 |
| 10.2 | 2.46 | 0.3302 | ±0.0023 |
| 11.4 | 2.75 | 0.3115 | ±0.0042 |
| 12.5 | 3.03 | 0.2707 | ±0.0033 |
| 14.3 | 3.45 | 0.3466 | ±0.0030 |
| 15.4 | 3.73 | 0.2915 | ±0.0024 |
| 17.2 | 4.15 | 0.3229 | ±0.0036 |
| 19.5 | 4.72 | 0.1342 | ±0.0024 |
| 21.8 | 5.28 | 0.0858 | ±0.0009 |

## Limits

As a test, six supercells were drawn from the harmonic phonons' own distribution of displacements, with zero-point motion. This is the rms force that the harmonic constants miss in them, as a share of the whole, at the first of 100, 300 and 600 K where it passes 40%. The test's supercell is smaller than the phonons', and has harmonic constants of its own. A large share need not shift an element's mean frequency much.

| T (K) | All atoms of S9 | F | Cl | K | Rb | Cs | Au | Tl |
| --- | --- | --- | --- | --- | --- | --- | --- | --- |
| 300 | 53% | 69% | 44% | 39% | 70% | 47% | 31% | 65% |

The bars cover the sampling alone. Incoherent scattering, absorption, scattering by several phonons and the modes' widths are left out, as is which Q and E an instrument can reach. In S9 53% of the rms force at 300 K isn't harmonic, so its values at that temperature and above are rough. No separate long-range electric term is added to the phonons, so the splitting of longitudinal from transverse optical modes is missing at Γ and rough near it.
